# Band edges against the vacuum: K3CrB2O6, polymorph S2

The nominal charges in K3CrB2O6 are K +1, Cr +3, B +3 and O -2.

## Set-up

The slabs are cut from polymorph S2, as DFT relaxed it. All the spins start parallel. No other order or filling of the orbitals was tried in the slabs. U is 2.2 eV on Cr, as calculated for this crystal. The crystal's cell and atoms were relaxed without U, and are kept. The slabs are those of the surface energies, with the same indices.

A crystal's levels have no zero of their own, so a slab ties them to the vacuum. A thin slab's own levels are moved by its faces and by confinement, so the crystal's edges are carried into it instead, by the potential at the cores of the atoms in its middle. The ionisation energy runs from the valence top to the vacuum, and the electron affinity from the conduction bottom. Both depend on the face, through its dipole.

## The crystal

In r²SCAN+rVV10+U on a 5×4×3 mesh, VASP printed the potential at each atom's core, and the levels at the k-points of the two edges:

```
 average (electrostatic) potential at core
       1 -29.4908       2 -29.4910       3 -29.4910       4 -29.4911       5-119.5218
       6-119.5147       7-119.5147       8-119.5218       9-119.5265      10-119.5731
      11-119.5266      12-119.5733      13-119.5795      14-119.4987      15-119.5795
      16-119.4986      17 -81.5130      18 -81.5897      19 -82.1482      20 -81.5130
      21 -81.5897      22 -82.1481      23 -99.2946      24 -99.2945

 spin component 1
 k-point    24 :       0.4000    0.5000    0.3333
  band No.  band energies     occupation 
     84       2.6650      1.00000
     85       2.9119      1.00000
     86       2.9790      1.00000
     87       7.3227      0.00000
     88       7.3611      0.00000
     89       7.4525      0.00000

 spin component 1
 k-point    29 :      -0.4000   -0.2500    0.3333
  band No.  band energies     occupation 
     84       2.6762      1.00000
     85       2.8638      1.00000
     86       2.9476      1.00000
     87       7.3096      0.00000
     88       7.3582      0.00000
     89       7.4819      0.00000
```

The highest filled level is 2.979 eV and the lowest empty one 7.310, on the crystal's own zero. The gap on this mesh is 4.331 eV.

## The (110) face

The slab has 72 atoms in 3 repeats of the crystal, and as cut is 15.5 Å thick. No thicker one was run in DFT.

This is VASP's electrostatic energy of an electron, averaged over planes, on the slab's own zero. Each pair is a height above the slab's middle in Å and the energy in eV.

```
−15.05 2.383; −14.55 2.383; −14.05 2.382; −13.55 2.380; −13.05 2.376; −12.55 2.369; −12.05 2.357; −11.55 2.336; −11.05 2.303; −10.55 2.253; −10.05 2.182; −9.55 2.080; −9.05 1.909; −8.55 1.336; −8.05 −0.093; −7.55 0.364; −7.05 −0.783; −6.55 −5.822; −6.05 −7.950; −5.55 −6.587; −5.05 −4.124; −4.55 −4.148; −4.05 −1.619; −3.55 −3.387; −3.05 −6.643; −2.55 −5.155; −2.05 0.022; −1.55 −2.370; −1.05 −5.756; −0.55 −5.383; −0.05 −5.174; 0.45 −3.713; 0.95 −1.389; 1.45 −1.397; 1.95 −4.060; 2.45 −5.527; 2.95 0.102; 3.45 1.803; 3.95 −3.740; 4.45 −4.751; 4.95 −4.780; 5.45 −2.258; 5.95 −0.268; 6.45 0.729; 6.95 −1.376; 7.45 −4.939; 7.95 0.004; 8.45 3.902; 8.95 4.556; 9.45 4.678; 9.95 4.704; 10.45 4.710; 10.95 4.711; 11.45 4.712; 11.95 4.711; 12.45 4.711; 12.95 4.711; 13.45 4.711; 13.95 4.711; 14.45 4.711; 14.95 4.711
```

The vacuum level, read 1.5 Å from the cell's edge, is 2.382 eV below the slab and 4.711 above it. It changes by 0.003 eV over the next 0.7 Å inward.

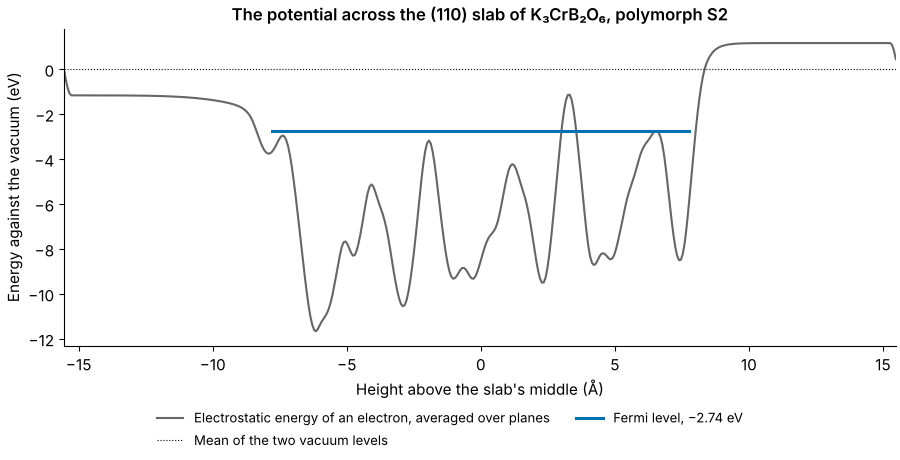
The potential across the (110) slab in r²SCAN+rVV10+U, with its Fermi level. The step at the cell's edge is the dipole correction.

```
 E-fermi :   0.8103     XC(G=0):  -5.6317     alpha+bet :-10.1328
```

The slab's Fermi level is 0.810 eV, so its work function is 1.57 and 3.90 eV below and above. The crystal has a gap and this slab has none, so the face's own states hold the Fermi level, and it gives no band edges.

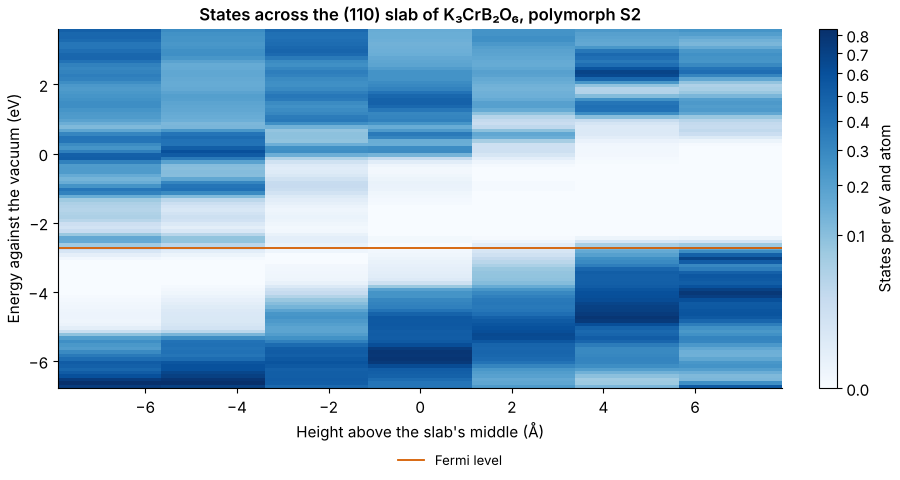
The density of states in slices across the (110) slab in r²SCAN+rVV10+U, counting only what lies within the atoms' spheres, with each atom shared between its two nearest slices. It comes from a 2×2×1 mesh with each level broadened by a Gaussian of 0.1 eV, so edges are blurred and a wide band can show false dips. The colour scale is stretched at its low end, so that faint states show.

## The (010) face

The slab has 48 atoms in 2 repeats of the crystal, and as cut is 19.9 Å thick. No thicker one was run in DFT.

This is VASP's electrostatic energy of an electron, averaged over planes, on the slab's own zero. Each pair is a height above the slab's middle in Å and the energy in eV.

```
−17.24 3.492; −16.74 3.492; −16.24 3.493; −15.74 3.493; −15.24 3.495; −14.74 3.496; −14.24 3.498; −13.74 3.500; −13.24 3.503; −12.74 3.505; −12.24 3.508; −11.74 3.510; −11.24 3.511; −10.74 3.506; −10.24 3.470; −9.74 3.193; −9.24 1.315; −8.74 −0.887; −8.24 −2.926; −7.74 −3.188; −7.24 −0.718; −6.74 −4.150; −6.24 −2.507; −5.74 −3.581; −5.24 −7.098; −4.74 −1.258; −4.24 −1.113; −3.74 −5.119; −3.24 −5.351; −2.74 −0.541; −2.24 −4.234; −1.74 −3.876; −1.24 −4.707; −0.74 −5.551; −0.24 −1.439; 0.26 −1.570; 0.76 −5.640; 1.26 −4.614; 1.76 −3.941; 2.26 −4.131; 2.76 −0.521; 3.26 −5.548; 3.76 −4.958; 4.26 −1.055; 4.76 −1.375; 5.26 −7.217; 5.76 −3.380; 6.26 −2.613; 6.76 −4.092; 7.26 −0.640; 7.76 −3.303; 8.26 −2.856; 8.76 −0.826; 9.26 1.413; 9.76 3.215; 10.26 3.473; 10.76 3.507; 11.26 3.511; 11.76 3.510; 12.26 3.508; 12.76 3.505; 13.26 3.503; 13.76 3.500; 14.26 3.498; 14.76 3.496; 15.26 3.495; 15.76 3.493; 16.26 3.493; 16.76 3.492; 17.26 3.491
```

The vacuum level, read 1.5 Å from the cell's edge, is 3.493 eV. It changes by 0.001 eV over the next 0.7 Å inward.

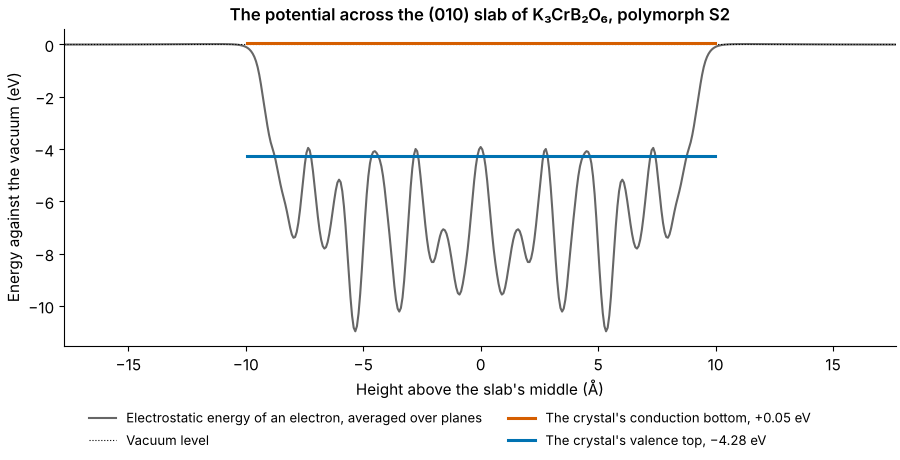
The potential across the (010) slab in r²SCAN+rVV10+U, with the crystal's band edges placed on it.

VASP printed the potential at each atom's core, and the levels at the k-points of the slab's highest filled one and its lowest empty one:

```
 average (electrostatic) potential at core
       1 -32.7388       2 -33.3466       3 -33.4059       4 -33.2344       5 -33.2344
       6 -33.4059       7 -33.3466       8 -32.7388       9-122.1640      10-123.0080
      11-123.0277      12-123.7164      13-123.6383      14-123.3632      15-123.3025
      16-123.3211      17-123.3437      18-123.2564      19-123.2734      20-123.3168
      21-123.3168      22-123.2734      23-123.2564      24-123.3437      25-123.3211
      26-123.3025      27-123.3632      28-123.6383      29-123.7164      30-123.0277
      31-123.0080      32-122.1640      33 -86.1937      34 -85.3753      35 -85.5381
      36 -85.2158      37 -85.7986      38 -85.3452      39 -85.3452      40 -85.7986
      41 -85.2158      42 -85.5381      43 -85.3753      44 -86.1937      45-103.1060
      46-103.0676      47-103.0676      48-103.1060

 spin component 1
 k-point     2 :       0.3333    0.0000    0.0000
  band No.  band energies     occupation 
    170      -0.7670      1.00000
    171      -0.4934      1.00000
    172      -0.4933      1.00000
    173       2.2718      0.00000
    174       2.2723      0.00000
    175       3.5856      0.00000

 spin component 1
 k-point     1 :       0.0000    0.0000    0.0000
  band No.  band energies     occupation 
    170      -0.7811      1.00000
    171      -0.5096      1.00000
    172      -0.5082      1.00000
    173       2.2134      0.00000
    174       2.2165      0.00000
    175       3.1330      0.00000
```

The potential at each atom's core, in eV, is compared with that at the same site of the crystal. The atoms marked as inner give the shift between the two zeros, and the others show how far the face's influence reaches.

| Atom | Height (Å) | In the slab | In the crystal | Shift | Inner |
| --- | --- | --- | --- | --- | --- |
| K 33 | −8.84 | −86.194 | −81.590 | −4.604 |  |
| O 9 | −8.24 | −122.164 | −119.515 | −2.649 |  |
| B 1 | −8.08 | −32.739 | −29.491 | −3.248 |  |
| O 11 | −7.91 | −123.028 | −119.526 | −3.501 |  |
| O 10 | −7.75 | −123.008 | −119.579 | −3.428 |  |
| K 34 | −6.78 | −85.375 | −82.148 | −3.227 |  |
| Cr 45 | −6.48 | −103.106 | −99.294 | −3.811 |  |
| O 13 | −5.47 | −123.638 | −119.499 | −4.140 |  |
| K 35 | −5.43 | −85.538 | −81.513 | −4.025 |  |
| O 12 | −5.33 | −123.716 | −119.522 | −4.195 |  |
| O 14 | −5.14 | −123.363 | −119.573 | −3.790 |  |
| B 2 | −4.52 | −33.347 | −29.491 | −3.856 |  |
| B 3 | −4.17 | −33.406 | −29.491 | −3.915 | yes |
| O 15 | −3.63 | −123.302 | −119.573 | −3.729 | yes |
| K 36 | −3.61 | −85.216 | −81.513 | −3.703 | yes |
| O 16 | −3.28 | −123.321 | −119.499 | −3.823 | yes |
| O 17 | −3.28 | −123.344 | −119.522 | −3.822 | yes |
| Cr 46 | −2.15 | −103.068 | −99.295 | −3.773 | yes |
| K 37 | −2.04 | −85.799 | −82.148 | −3.650 | yes |
| O 18 | −1.26 | −123.256 | −119.515 | −3.742 | yes |
| K 38 | −1.01 | −85.345 | −81.590 | −3.756 | yes |
| O 19 | −0.81 | −123.273 | −119.527 | −3.747 | yes |
| O 20 | −0.64 | −123.317 | −119.579 | −3.737 | yes |
| B 4 | −0.02 | −33.234 | −29.491 | −3.743 | yes |
| B 5 | 0.02 | −33.234 | −29.491 | −3.743 | yes |
| O 21 | 0.64 | −123.317 | −119.579 | −3.737 | yes |
| O 22 | 0.81 | −123.273 | −119.526 | −3.747 | yes |
| K 39 | 1.01 | −85.345 | −81.590 | −3.756 | yes |
| O 23 | 1.26 | −123.256 | −119.515 | −3.742 | yes |
| K 40 | 2.04 | −85.799 | −82.148 | −3.650 | yes |
| Cr 47 | 2.15 | −103.068 | −99.294 | −3.773 | yes |
| O 24 | 3.28 | −123.344 | −119.522 | −3.822 | yes |
| O 25 | 3.28 | −123.321 | −119.499 | −3.822 | yes |
| K 41 | 3.61 | −85.216 | −81.513 | −3.703 | yes |
| O 26 | 3.63 | −123.302 | −119.573 | −3.729 | yes |
| B 6 | 4.17 | −33.406 | −29.491 | −3.915 | yes |
| B 7 | 4.52 | −33.347 | −29.491 | −3.856 |  |
| O 27 | 5.14 | −123.363 | −119.573 | −3.790 |  |
| O 29 | 5.33 | −123.716 | −119.522 | −4.195 |  |
| K 42 | 5.43 | −85.538 | −81.513 | −4.025 |  |
| O 28 | 5.47 | −123.638 | −119.499 | −4.140 |  |
| Cr 48 | 6.48 | −103.106 | −99.295 | −3.811 |  |
| K 43 | 6.78 | −85.375 | −82.148 | −3.227 |  |
| O 31 | 7.75 | −123.008 | −119.579 | −3.428 |  |
| O 30 | 7.91 | −123.028 | −119.527 | −3.501 |  |
| B 8 | 8.08 | −32.739 | −29.491 | −3.248 |  |
| O 32 | 8.24 | −122.164 | −119.515 | −2.649 |  |
| K 44 | 8.84 | −86.194 | −81.590 | −4.604 |  |

The 24 inner atoms' mean shift is −3.762 eV, with a scatter of 0.064.

So the crystal's valence top lies at 2.979 + (−3.762) = −0.783 eV on the slab's zero. The ionisation energy is 3.493 − (−0.783) = 4.276 eV. The electron affinity is that less the gap, 4.276 − 4.331 = −0.055 eV.

To test the mesh, the slab's starting geometry is run on 3×3×1 and on 4×4×1. The cores' potentials and the planar averages, on each in turn:

```
 average (electrostatic) potential at core
       1 -32.8251       2 -33.4046       3 -33.4537       4 -33.2822       5 -33.2822
       6 -33.4537       7 -33.4046       8 -32.8251       9-122.1870      10-123.0903
      11-123.1297      12-123.7439      13-123.6847      14-123.3968      15-123.3269
      16-123.3539      17-123.3929      18-123.3043      19-123.3207      20-123.3634
      21-123.3634      22-123.3207      23-123.3043      24-123.3929      25-123.3540
      26-123.3269      27-123.3968      28-123.6847      29-123.7439      30-123.1297
      31-123.0903      32-122.1870      33 -86.2456      34 -85.4211      35 -85.6506
      36 -85.2666      37 -85.8555      38 -85.3927      39 -85.3927      40 -85.8555
      41 -85.2666      42 -85.6506      43 -85.4211      44 -86.2456      45-103.3425
      46-103.1075      47-103.1075      48-103.3425

−16.24 3.553; −14.74 3.554; −13.24 3.557; −11.74 3.559; −10.24 3.489; −8.74 −1.870; −7.24 −1.366; −5.74 −3.761; −4.24 −1.080; −2.74 −0.574; −1.24 −4.748; 0.26 −1.611; 1.76 −3.981; 3.26 −5.573; 4.76 −0.924; 6.26 −2.078; 7.76 −2.422; 9.26 0.725; 10.76 3.549; 12.26 3.558; 13.76 3.556; 15.26 3.553; 16.76 3.552

 average (electrostatic) potential at core
       1 -32.8251       2 -33.4045       3 -33.4537       4 -33.2822       5 -33.2822
       6 -33.4537       7 -33.4045       8 -32.8251       9-122.1869      10-123.0903
      11-123.1297      12-123.7439      13-123.6847      14-123.3968      15-123.3269
      16-123.3539      17-123.3928      18-123.3042      19-123.3206      20-123.3634
      21-123.3634      22-123.3206      23-123.3042      24-123.3929      25-123.3539
      26-123.3269      27-123.3968      28-123.6847      29-123.7439      30-123.1297
      31-123.0903      32-122.1869      33 -86.2456      34 -85.4210      35 -85.6506
      36 -85.2666      37 -85.8555      38 -85.3927      39 -85.3927      40 -85.8555
      41 -85.2666      42 -85.6506      43 -85.4210      44 -86.2456      45-103.3424
      46-103.1074      47-103.1074      48-103.3424

−16.24 3.553; −14.74 3.554; −13.24 3.557; −11.74 3.559; −10.24 3.489; −8.74 −1.869; −7.24 −1.366; −5.74 −3.761; −4.24 −1.080; −2.74 −0.574; −1.24 −4.748; 0.26 −1.611; 1.76 −3.981; 3.26 −5.573; 4.76 −0.924; 6.26 −2.078; 7.76 −2.422; 9.26 0.726; 10.76 3.549; 12.26 3.559; 13.76 3.556; 15.26 3.553; 16.76 3.552
```

The vacuum level less the inner cores' mean is 3.553 − (−97.202) = 100.755 eV on the first, and 3.553 − (−97.202) = 100.755 on the second.

At each point of the relaxation the driver returned the mean vacuum level and the held cores' mean potential, in eV.

| Point | Vacuum | Cores | Difference |
| --- | --- | --- | --- |
| 1 | 3.553 | −97.202 | 100.755 |
| 2 | 3.478 | −97.125 | 100.603 |
| 3 | 3.493 | −97.157 | 100.650 |

For both energies the error in eV is 0.064 for the inner cores' scatter, 0.047 for the last step of the relaxation and 0.000 for the mesh, which combine as √(0.064² + 0.047² + 0.000²) = 0.079. The slab's highest filled level lies 0.29 eV above the crystal's valence top. Within the atoms' spheres it is 57% O p and 40% Cr d, with 82% on the 29% of the atoms that lie within 2.5 Å of the outermost. The slab's lowest empty level lies 1.33 eV below the crystal's conduction bottom. Within the atoms' spheres it is 59% Cr d, 22% O p and 7% K s, with 77% on the 29% of the atoms that lie within 2.5 Å of the outermost.

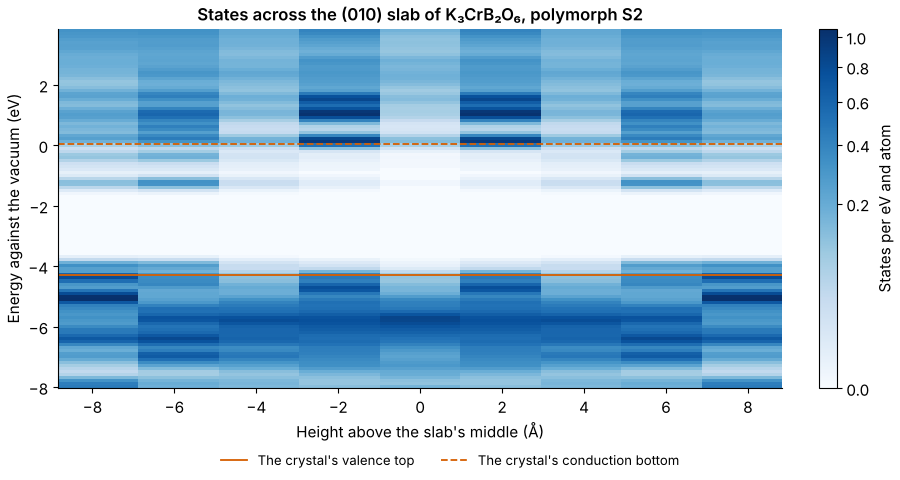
The density of states in slices across the (010) slab in r²SCAN+rVV10+U, counting only what lies within the atoms' spheres, with each atom shared between its two nearest slices. It comes from a 3×3×1 mesh with each level broadened by a Gaussian of 0.1 eV, so edges are blurred and a wide band can show false dips. The colour scale is stretched at its low end, so that faint states show.

These are the states per eV and atom near the edges, by slices of height in Å, for the upper half of the slab. Energies are in eV from the crystal's valence top.

| Energy | −1.0 to 1.0 | 1.0 to 2.9 | 2.9 to 4.9 | 4.9 to 6.9 | 6.9 to 8.8 |
| --- | --- | --- | --- | --- | --- |
| −2.31 | 0.415 | 0.507 | 0.472 | 0.540 | 0.385 |
| −2.11 | 0.508 | 0.536 | 0.604 | 0.826 | 0.693 |
| −1.91 | 0.623 | 0.612 | 0.590 | 0.572 | 0.470 |
| −1.71 | 0.720 | 0.678 | 0.610 | 0.494 | 0.361 |
| −1.51 | 0.852 | 0.762 | 0.793 | 0.718 | 0.294 |
| −1.31 | 0.725 | 0.653 | 0.609 | 0.585 | 0.299 |
| −1.11 | 0.466 | 0.521 | 0.499 | 0.525 | 0.375 |
| −0.91 | 0.424 | 0.517 | 0.405 | 0.291 | 0.694 |
| −0.71 | 0.272 | 0.386 | 0.236 | 0.219 | 1.047 |
| −0.51 | 0.158 | 0.708 | 0.187 | 0.211 | 0.485 |
| −0.31 | 0.137 | 0.595 | 0.176 | 0.384 | 0.304 |
| −0.11 | 0.109 | 0.462 | 0.119 | 0.350 | 0.798 |
| 0.09 | 0.036 | 0.165 | 0.051 | 0.176 | 0.259 |
| 0.29 | 0.002 | 0.016 | 0.032 | 0.268 | 0.330 |
| 0.49 | 0.000 | 0.002 | 0.003 | 0.029 | 0.035 |
| 0.69 | 0.000 | 0.000 | 0.000 | 0.000 | 0.000 |
| 0.89 | 0.000 | 0.000 | 0.000 | 0.000 | 0.000 |
| 2.89 | 0.000 | 0.002 | 0.010 | 0.117 | 0.045 |
| 3.09 | 0.000 | 0.005 | 0.027 | 0.326 | 0.125 |
| 3.29 | 0.000 | 0.000 | 0.001 | 0.018 | 0.007 |
| 3.49 | 0.000 | 0.000 | 0.002 | 0.010 | 0.009 |
| 3.69 | 0.000 | 0.001 | 0.003 | 0.029 | 0.021 |
| 3.89 | 0.000 | 0.004 | 0.017 | 0.177 | 0.104 |
| 4.09 | 0.002 | 0.012 | 0.009 | 0.082 | 0.044 |
| 4.29 | 0.072 | 0.515 | 0.094 | 0.124 | 0.073 |
| 4.49 | 0.120 | 0.846 | 0.166 | 0.450 | 0.252 |
| 4.69 | 0.018 | 0.107 | 0.034 | 0.256 | 0.139 |
| 4.89 | 0.011 | 0.060 | 0.033 | 0.424 | 0.172 |
| 5.09 | 0.033 | 0.408 | 0.075 | 0.397 | 0.195 |
| 5.29 | 0.071 | 1.027 | 0.153 | 0.588 | 0.262 |
| 5.49 | 0.073 | 0.726 | 0.130 | 0.393 | 0.182 |
| 5.69 | 0.108 | 0.661 | 0.139 | 0.249 | 0.146 |
| 5.89 | 0.127 | 0.753 | 0.183 | 0.430 | 0.242 |
| 6.09 | 0.085 | 0.251 | 0.114 | 0.263 | 0.173 |
| 6.29 | 0.133 | 0.243 | 0.137 | 0.183 | 0.109 |
| 6.49 | 0.174 | 0.273 | 0.174 | 0.232 | 0.126 |
| 6.69 | 0.172 | 0.295 | 0.218 | 0.304 | 0.165 |

## The hybrid's correction

A semilocal functional usually puts a crystal's filled levels too high and its gap too narrow. The effect of the hybrid HSE06 is found on a thin slab of 24 atoms cut on (010) and relaxed in PET-OMat, and on the crystal. Each is run in both functionals at one geometry, cutoff (500 eV) and mesh, so that those errors cancel. The slab gives the move of the valence top against the vacuum, and the crystal the change of the gap. The hybrid has no U.

The thin slab in r²SCAN+rVV10+U, with its cycles, its levels at the two edges and its planar average:

```
       N       E                     dE             d eps       ncg     rms          rms(c)
DAV:   1    -0.231483781987E+03   -0.23148E+03   -0.48355E+00  3150   0.159E+01    0.252E+00
DAV:   2    -0.231423704253E+03    0.60078E-01   -0.24722E-01  3495   0.618E+00    0.182E+00
DAV:   3    -0.231415041772E+03    0.86625E-02   -0.96005E-02  3645   0.318E+00    0.126E+00
DAV:   4    -0.231416741602E+03   -0.16998E-02   -0.13212E-02  3390   0.128E+00    0.676E-01
DAV:   5    -0.231418188211E+03   -0.14466E-02   -0.10570E-02  3255   0.808E-01    0.283E-01
DAV:   6    -0.231418437265E+03   -0.24905E-03   -0.12119E-03  3285   0.286E-01    0.203E-01
DAV:   7    -0.231418767225E+03   -0.32996E-03   -0.92420E-04  3285   0.257E-01    0.119E-01
DAV:   8    -0.231418797597E+03   -0.30372E-04   -0.15103E-04  3495   0.112E-01    0.526E-02
DAV:   9    -0.231418911205E+03   -0.11361E-03   -0.32162E-05  1950   0.459E-02    0.222E-02
DAV:  10    -0.231418890905E+03    0.20300E-04   -0.22039E-05  1890   0.392E-02    0.136E-02
DAV:  11    -0.231418913382E+03   -0.22477E-04   -0.32256E-05  2055   0.365E-02    0.863E-03
DAV:  12    -0.231418933826E+03   -0.20444E-04   -0.64457E-06  1740   0.286E-02    0.670E-03
DAV:  13    -0.231418917145E+03    0.16681E-04   -0.12004E-05  1725   0.301E-02    0.346E-03
DAV:  14    -0.231418921072E+03   -0.39272E-05   -0.38108E-06  1740   0.223E-02
   1 F= -.23141892E+03 E0= -.23141892E+03  d E =-.101431E-17  mag=     6.0000

 spin component 1
 k-point     1 :       0.0000    0.0000    0.0000
  band No.  band energies     occupation 
     84      -2.7074      1.00000
     85      -2.3123      1.00000
     86      -2.2901      1.00000
     87       0.3059      0.00000
     88       0.4005      0.00000
     89       1.7725      0.00000

−12.89 2.549; −12.39 2.549; −11.89 2.549; −11.39 2.549; −10.89 2.549; −10.39 2.549; −9.89 2.549; −9.39 2.549; −8.89 2.549; −8.39 2.549; −7.89 2.549; −7.39 2.549; −6.89 2.548; −6.39 2.544; −5.89 2.520; −5.39 2.375; −4.89 1.328; −4.39 −2.546; −3.89 −4.929; −3.39 −3.132; −2.89 −2.049; −2.39 −4.143; −1.89 −10.547; −1.39 −8.106; −0.89 −2.446; −0.39 −4.578; 0.11 −2.933; 0.61 −4.407; 1.11 −3.458; 1.61 −10.912; 2.11 −7.967; 2.61 −2.266; 3.11 −2.547; 3.61 −3.650; 4.11 −4.732; 4.61 −0.541; 5.11 2.041; 5.61 2.472; 6.11 2.536; 6.61 2.547; 7.11 2.549; 7.61 2.549; 8.11 2.549; 8.61 2.549; 9.11 2.549; 9.61 2.549; 10.11 2.549; 10.61 2.549; 11.11 2.549; 11.61 2.549; 12.11 2.549; 12.61 2.549; 13.11 2.549
```

The crystal in r²SCAN+rVV10+U:

```
       N       E                     dE             d eps       ncg     rms          rms(c)
DAV:   1    -0.235665548911E+03   -0.23567E+03   -0.47402E+00  7515   0.171E+01    0.247E+00
DAV:   2    -0.235598817837E+03    0.66731E-01   -0.28846E-01  9075   0.645E+00    0.164E+00
DAV:   3    -0.235584814694E+03    0.14003E-01   -0.92422E-02  9045   0.358E+00    0.109E+00
DAV:   4    -0.235585033710E+03   -0.21902E-03   -0.77860E-03  8700   0.675E-01    0.696E-01
DAV:   5    -0.235585290840E+03   -0.25713E-03   -0.97694E-03  7980   0.549E-01    0.252E-01
DAV:   6    -0.235585768197E+03   -0.47736E-03   -0.85243E-04  8565   0.242E-01    0.206E-01
DAV:   7    -0.235585851596E+03   -0.83399E-04   -0.17709E-04  8850   0.121E-01    0.151E-01
DAV:   8    -0.235585912622E+03   -0.61025E-04   -0.14038E-04  8655   0.750E-02    0.289E-02
DAV:   9    -0.235585914845E+03   -0.22229E-05   -0.76787E-06  5040   0.220E-02
   1 F= -.23558591E+03 E0= -.23558591E+03  d E =-.270501E-16  mag=     6.0000

 spin component 1
 k-point    10 :      -0.3333    0.3333    0.5000
  band No.  band energies     occupation 
     84       2.6351      1.00000
     85       2.9162      1.00000
     86       2.9706      1.00000
     87       7.3394      0.00000
     88       7.3740      0.00000
     89       7.4340      0.00000

 spin component 1
 k-point     9 :       0.3333    0.3333    0.5000
  band No.  band energies     occupation 
     84       2.6609      1.00000
     85       2.8913      1.00000
     86       2.9522      1.00000
     87       7.3235      0.00000
     88       7.3745      0.00000
     89       7.4524      0.00000
```

The thin slab in HSE06, with its cycles, its levels at the two edges and its planar average:

```
       N       E                     dE             d eps       ncg     rms          rms(c)
DAV:   1    -0.215269005351E+03   -0.21527E+03   -0.43345E+00  3280   0.261E+01    0.331E+00
DAV:   2    -0.215217646801E+03    0.51359E-01   -0.74342E-01  3520   0.903E+00    0.217E+00
DAV:   3    -0.215185609129E+03    0.32038E-01   -0.40865E-01  3480   0.964E+00    0.165E+00
DAV:   4    -0.215182445905E+03    0.31632E-02   -0.57861E-02  3060   0.486E+00    0.118E+00
DAV:   5    -0.215198856671E+03   -0.16411E-01   -0.13923E-01  3400   0.563E+00    0.123E+00
DAV:   6    -0.215170442279E+03    0.28414E-01   -0.46072E-02  3240   0.446E+00    0.365E-01
DAV:   7    -0.215176614753E+03   -0.61725E-02   -0.24210E-02  3700   0.156E+00    0.299E-01
DAV:   8    -0.215176538423E+03    0.76329E-04   -0.23831E-03  3200   0.593E-01    0.192E-01
DAV:   9    -0.215176019653E+03    0.51877E-03   -0.83403E-04  3560   0.431E-01    0.102E-01
DAV:  10    -0.215176083177E+03   -0.63524E-04   -0.82094E-04  3220   0.273E-01    0.381E-02
DAV:  11    -0.215176335978E+03   -0.25280E-03   -0.68396E-04  3480   0.348E-01    0.962E-02
DAV:  12    -0.215176248523E+03    0.87455E-04   -0.79999E-05  3220   0.901E-02    0.823E-02
DAV:  13    -0.215176148419E+03    0.10010E-03   -0.61467E-04  3480   0.303E-01    0.230E-02
DAV:  14    -0.215176190150E+03   -0.41732E-04   -0.72548E-05  3080   0.606E-02    0.143E-02
DAV:  15    -0.215176201666E+03   -0.11516E-04   -0.68648E-05  3500   0.101E-01    0.186E-02
DAV:  16    -0.215176218704E+03   -0.17037E-04   -0.19111E-05  3000   0.206E-02    0.246E-02
DAV:  17    -0.215176219121E+03   -0.41739E-06   -0.10017E-06  1860   0.141E-02
   1 F= -.21517622E+03 E0= -.21517622E+03  d E =-.114747E-10  mag=     6.0000

 spin component 1
 k-point     1 :       0.0000    0.0000    0.0000
  band No.  band energies     occupation 
     84      -3.4262      1.00000
     85      -3.1037      1.00000
     86      -3.0721      1.00000
     87       0.6621      0.00000
     88       0.7498      0.00000
     89       1.8118      0.00000

 spin component 1
 k-point     2 :       0.3333    0.0000    0.0000
  band No.  band energies     occupation 
     84      -3.4599      1.00000
     85      -3.1414      1.00000
     86      -3.1021      1.00000
     87       0.6574      0.00000
     88       0.8099      0.00000
     89       2.1156      0.00000

−12.89 2.550; −12.39 2.550; −11.89 2.550; −11.39 2.550; −10.89 2.550; −10.39 2.550; −9.89 2.550; −9.39 2.550; −8.89 2.550; −8.39 2.549; −7.89 2.549; −7.39 2.547; −6.89 2.546; −6.39 2.540; −5.89 2.515; −5.39 2.369; −4.89 1.324; −4.39 −2.538; −3.89 −4.921; −3.39 −3.134; −2.89 −2.059; −2.39 −4.153; −1.89 −10.544; −1.39 −8.098; −0.89 −2.441; −0.39 −4.575; 0.11 −2.928; 0.61 −4.405; 1.11 −3.451; 1.61 −10.906; 2.11 −7.970; 2.61 −2.277; 3.11 −2.555; 3.61 −3.647; 4.11 −4.721; 4.61 −0.538; 5.11 2.035; 5.61 2.466; 6.11 2.531; 6.61 2.544; 7.11 2.547; 7.61 2.548; 8.11 2.549; 8.61 2.549; 9.11 2.550; 9.61 2.550; 10.11 2.550; 10.61 2.550; 11.11 2.550; 11.61 2.550; 12.11 2.550; 12.61 2.550; 13.11 2.550
```

The crystal in HSE06:

```
       N       E                     dE             d eps       ncg     rms          rms(c)
DAV:   1    -0.218158461699E+03   -0.21816E+03   -0.43044E+00  7296   0.270E+01    0.282E+00
DAV:   2    -0.218197143051E+03   -0.38681E-01   -0.57009E-01  7692   0.712E+00    0.205E+00
DAV:   3    -0.218174202320E+03    0.22941E-01   -0.26973E-01  8052   0.830E+00    0.129E+00
DAV:   4    -0.218167793386E+03    0.64089E-02   -0.40629E-02  7332   0.412E+00    0.995E-01
DAV:   5    -0.218175570610E+03   -0.77772E-02   -0.77730E-02  7800   0.461E+00    0.801E-01
DAV:   6    -0.218162790958E+03    0.12780E-01   -0.20221E-02  7668   0.313E+00    0.252E-01
DAV:   7    -0.218164816213E+03   -0.20253E-02   -0.11312E-02  7920   0.123E+00    0.174E-01
DAV:   8    -0.218164991955E+03   -0.17574E-03   -0.64836E-04  7932   0.223E-01    0.152E-01
DAV:   9    -0.218164562829E+03    0.42913E-03   -0.52876E-04  8004   0.400E-01    0.570E-02
DAV:  10    -0.218164590377E+03   -0.27549E-04   -0.28124E-04  8340   0.188E-01    0.119E-02
DAV:  11    -0.218164606498E+03   -0.16120E-04   -0.71565E-06  4644   0.460E-02    0.855E-03
DAV:  12    -0.218164609159E+03   -0.26616E-05   -0.18647E-05  6060   0.665E-02    0.100E-02
DAV:  13    -0.218164609777E+03   -0.61775E-06   -0.16313E-05  5508   0.869E-02
   1 F= -.21816461E+03 E0= -.21816461E+03  d E =-.235101E-11  mag=     6.0000

 spin component 1
 k-point    10 :      -0.3333    0.3333    0.5000
  band No.  band energies     occupation 
     84       1.9720      1.00000
     85       2.2667      1.00000
     86       2.3192      1.00000
     87       7.6753      0.00000
     88       7.7162      0.00000
     89       7.7793      0.00000

 spin component 1
 k-point     9 :       0.3333    0.3333    0.5000
  band No.  band energies     occupation 
     84       1.9927      1.00000
     85       2.2443      1.00000
     86       2.2971      1.00000
     87       7.6576      0.00000
     88       7.7136      0.00000
     89       7.8039      0.00000
```

| eV | r²SCAN+rVV10+U | HSE06 |
| --- | --- | --- |
| Slab (3×2×1): vacuum level | 2.549 | 2.550 |
| Slab: highest filled level | −2.290 | −3.072 |
| Slab: their difference | 4.839 | 5.622 |
| Crystal (3×3×2): highest filled level | 2.971 | 2.319 |
| Crystal: lowest empty level | 7.324 | 7.658 |
| Crystal: gap on that mesh | 4.353 | 5.339 |

HSE06 changes the ionisation energy by 5.622 − 4.839 = +0.783 eV, and the gap by +0.986 eV, to 5.32. The electron affinity therefore changes by −0.203 eV. These changes are applied to every face, which assumes that the thin slab's levels respond as the crystal's do. As a test, the thin slab's own gap goes from 2.596 to 3.729 eV, a change that differs from the crystal's by 0.147 eV. That is taken as the error of the shift, though it tests the gap and not the valence top alone.

## The alignment

| Face | Ionisation energy, r²SCAN+rVV10+U (eV) | Electron affinity (eV) | Ionisation energy, shifted by HSE06 (eV) | Electron affinity (eV) |
| --- | --- | --- | --- | --- |
| (010) | 4.28 | −0.05 | 5.06 | −0.26 |

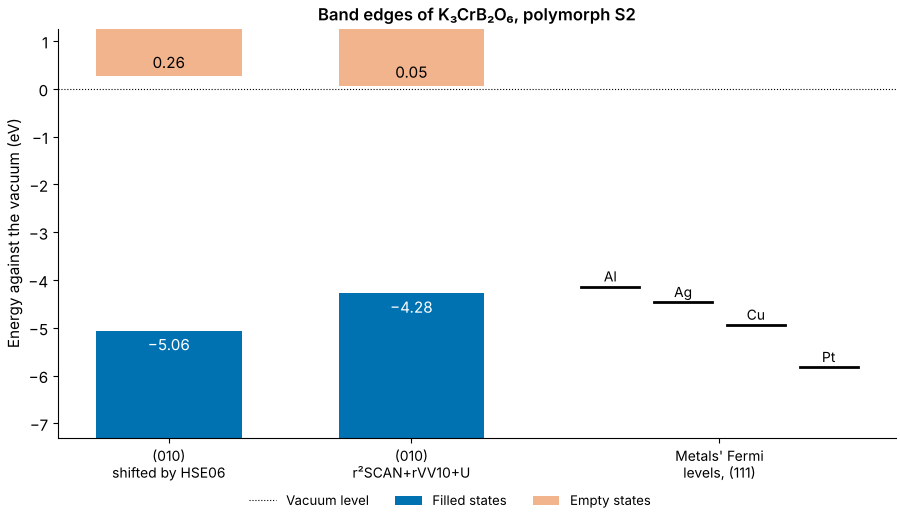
The band edges against the vacuum, face by face, beside the Fermi levels of metals as calculated in r²SCAN+rVV10.

In r²SCAN+rVV10+U the (010) slab has a filled level 0.29 eV above the valence top, with 82% of it on the outer 29% of the atoms and an empty level 1.33 eV below the conduction bottom, with 77% of it on the outer 29% of the atoms.

By the Schottky–Mott rule a metal of work function Φ has a barrier of Φ less the affinity for electrons, and of the ionisation energy less Φ for holes. A negative barrier means that carriers spill in. Real interfaces have states of their own, which draw the barriers toward a common value. The metals' work functions come from (111) slabs, calculated in r²SCAN+rVV10 by the same method. For each, the Fermi level and the planar average were:

```
Al, 9 layers, 20×20×1 mesh

 E-fermi :   4.0038     XC(G=0):  -7.6679     alpha+bet : -9.9940

−14.64 8.146; −13.14 8.146; −11.64 8.032; −10.14 3.371; −8.64 −3.695; −7.14 −11.490; −5.64 3.044; −4.14 −6.661; −2.64 −9.401; −1.14 3.188; 0.36 −9.142; 1.86 −6.858; 3.36 3.047; 4.86 −11.383; 6.36 −4.547; 7.86 2.814; 9.36 −13.411; 10.86 7.278; 12.36 8.130; 13.86 8.147; 15.36 8.145
```

So Al has 8.146 − (4.004) = 4.14 eV.

```
Ag, 9 layers, 20×20×1 mesh

 E-fermi :   3.0705     XC(G=0):  -8.9833     alpha+bet : -6.3007

−15.12 7.538; −13.62 7.537; −12.12 7.489; −10.62 5.384; −9.12 −10.134; −7.62 −4.396; −6.12 2.654; −4.62 −13.264; −3.12 0.235; −1.62 −0.237; −0.12 −13.071; 1.38 2.918; 2.88 −5.026; 4.38 −9.917; 5.88 3.656; 7.38 −9.875; 8.88 −4.741; 10.38 3.585; 11.88 7.450; 13.38 7.536; 14.88 7.538
```

So Ag has 7.538 − (3.070) = 4.47 eV.

```
Cu, 10 layers, 22×22×1 mesh

 E-fermi :   1.7365     XC(G=0):  -9.4817     alpha+bet : -7.3724

−14.81 6.679; −13.31 6.674; −11.81 6.627; −10.31 4.255; −8.81 −5.879; −7.31 −8.695; −5.81 −1.137; −4.31 0.255; −2.81 −7.567; −1.31 −7.301; 0.19 0.661; 1.69 −1.623; 3.19 −9.003; 4.69 −5.147; 6.19 1.355; 7.69 −3.765; 9.19 −9.046; 10.69 5.743; 12.19 6.656; 13.69 6.675; 15.19 6.680
```

So Cu has 6.679 − (1.736) = 4.94 eV.

```
Pt, 9 layers, 20×20×1 mesh

 E-fermi :   4.3449     XC(G=0): -10.1580     alpha+bet : -9.2344

−14.69 10.172; −13.19 10.170; −11.69 10.127; −10.19 6.765; −8.69 −10.223; −7.19 −10.721; −5.69 3.965; −4.19 −12.144; −2.69 −10.215; −1.19 3.995; 0.31 −12.902; 1.81 −9.117; 3.31 3.831; 4.81 −13.684; 6.31 −8.427; 7.81 4.113; 9.31 −14.334; 10.81 9.616; 12.31 10.164; 13.81 10.171; 15.31 10.172
```

So Pt has 10.172 − (4.345) = 5.83 eV.

The barriers are those on (010) in the HSE06-shifted levels, whose ionisation energy is 5.06 eV and affinity −0.26 eV.

| Metal | Φ on (111) (eV) | Barrier for electrons (eV) | Barrier for holes (eV) |
| --- | --- | --- | --- |
| Al | 4.14 | 4.40 | 0.92 |
| Ag | 4.47 | 4.73 | 0.59 |
| Cu | 4.94 | 5.20 | 0.12 |
| Pt | 5.83 | 6.09 | −0.77 |

## Wall times

VASP, r²SCAN+rVV10+U: the crystal of 24 atoms on a 5×4×3 mesh took 15 minutes on a machine with 16 CPU cores. VASP, HSE06 and r²SCAN+rVV10+U together: the crystal of 24 atoms on a 3×3×2 mesh took 26 minutes on a machine with 60 CPU cores. VASP, HSE06 and r²SCAN+rVV10+U together: the thin slab of 24 atoms on a 3×2×1 mesh took 31 minutes on a machine with 60 CPU cores.

## Result

On (010), the lowest of the faces that give band edges in DFT, the ionisation energy is 5.06 ± 0.17 eV and the electron affinity −0.26 ± 0.17 eV in the HSE06-shifted levels, with a gap of 5.32 eV. The error in eV is 0.064 for the inner cores' scatter, 0.047 for the last step of the relaxation, 0.000 for the mesh and 0.147 for the hybrid's shift, which combine as √(0.064² + 0.047² + 0.000² + 0.147²) = 0.167, and leaves out the functional's own. In r²SCAN+rVV10+U they are 4.28 and −0.05 eV. A negative affinity puts the conduction bottom above the vacuum.

By the Schottky–Mott rule, which ignores the interface's own states, the barrier for electrons from Al is 4.40 eV, and that for holes from Pt is none. Water's redox levels weren't simulated, so nothing is claimed about splitting it.

## Limits

The faces are clean and in vacuum. Water, adsorbates or another termination add dipoles, which would move these levels. Spin–orbit coupling is left out, and would move an edge that lies on a heavy element. An edge that lies in a shell with a U moves with that U, whose own error isn't in the bar, and multiplets are left out. (110) gives no band edges, since its slab has no gap, so the face's own states set the potential inside it.
